# Inelastic neutron scattering: K16CaPb11Br32O4, polymorph F1

The nominal charges in K16CaPb11Br32O4 are K +1, Ca +2, Pb +2, Br -1 and O -2.

The phonons here are calculated in the learned interatomic potential that was used for the structure search.

A neutron that creates a phonon loses that phonon's energy, so the scattering at each momentum transfer Q maps the spectrum. For one mode of angular frequency ω and eigenvector e, the strength is |Σ b·exp(−Q·U·Q/2)·(Q·e)/√m|²·(n + 1)·ħ/(2ω). Σ runs over the primitive cell's N atoms, b is the natural element's coherent scattering length in pymatgen's table, U the atom's mean square displacement, m its mass and n the mode's occupation. The dynamical matrix is taken at Q with the atoms' positions in its phases, so e already holds the phase factor through which the atoms interfere. S(Q, E) is the sum of the strengths in an energy bin, averaged over the directions of Q, and divided by N and by the bin's width. Modes under 0.1 THz are left out.

Polymorph F1 is an ensemble of orderings. This covers ordering F1-1 (P1, 64 atoms) and ordering F1-40 (P1, 64 atoms), which stand for 77% and 23% of its weight at 300 K, each for itself and for any uncalculated orderings that are assigned to it.

## Ordering F1-1

The phonons are the learned potential's, from a supercell of 1344 atoms. In each of 40 shells of Q, 0.25 1/Å thick, 100 vectors were drawn at random. The table gives S(Q, E) in thousandths of fm² per meV and atom, averaged over ranges of Q in 1/Å. Empty rows are skipped. Below the optical modes the scattering comes from few of the vectors, and is the least sure. Warming fills the low modes, but its thermal factor also weakens every one-phonon line, so the warm spectrum can lie under the cold one at high energies.

| Energy (meV) | 20 K, Q 0 to 2 | 20 K, Q 2 to 4 | 20 K, Q 4 to 6 | 20 K, Q 6 to 8 | 20 K, Q 8 to 10 | 300 K, Q 2 to 10 |
| --- | --- | --- | --- | --- | --- | --- |
| 0.0 to 1.8 | 7.4 | 60.5 | 148.9 | 350.5 | 397.8 | 660.3 |
| 1.8 to 3.6 | 14.5 | 152.3 | 369.0 | 656.4 | 939.8 | 1040.0 |
| 3.6 to 5.4 | 12.5 | 115.8 | 283.6 | 524.6 | 741.3 | 600.6 |
| 5.4 to 7.2 | 11.2 | 97.0 | 244.6 | 424.4 | 637.8 | 381.8 |
| 7.2 to 9.0 | 10.8 | 84.2 | 214.1 | 374.9 | 548.1 | 279.2 |
| 9.0 to 10.8 | 9.3 | 63.3 | 162.9 | 286.9 | 410.1 | 182.1 |
| 10.8 to 12.6 | 6.3 | 40.3 | 103.0 | 179.3 | 262.1 | 105.8 |
| 12.6 to 14.4 | 6.6 | 38.6 | 98.1 | 173.5 | 246.4 | 88.5 |
| 14.4 to 16.2 | 5.1 | 28.4 | 69.8 | 124.8 | 174.5 | 57.1 |
| 16.2 to 18.0 | 3.1 | 18.0 | 43.9 | 76.8 | 109.5 | 33.8 |
| 18.0 to 19.9 | 1.7 | 8.8 | 22.8 | 38.9 | 56.2 | 16.3 |
| 19.9 to 21.7 | 1.1 | 5.8 | 14.2 | 23.5 | 34.9 | 8.9 |
| 21.7 to 23.5 | 0.5 | 3.1 | 7.0 | 12.4 | 16.3 | 3.2 |
| 23.5 to 25.3 | 0.8 | 4.9 | 11.8 | 18.9 | 25.2 | 5.2 |
| 25.3 to 27.1 | 0.2 | 1.3 | 3.0 | 5.8 | 8.1 | 2.7 |
| 27.1 to 28.9 | 0.1 | 1.3 | 3.0 | 5.6 | 8.7 | 2.9 |
| 32.5 to 34.3 | 0.5 | 3.0 | 7.8 | 13.0 | 19.6 | 5.1 |
| 37.9 to 39.7 | 0.4 | 2.8 | 7.3 | 12.5 | 16.7 | 5.6 |
| 41.5 to 43.3 | 0.3 | 1.8 | 4.6 | 7.8 | 11.3 | 2.9 |
| 43.3 to 45.1 | 0.1 | 0.7 | 1.8 | 3.4 | 3.9 | 1.1 |
| 46.9 to 48.7 | 0.1 | 0.9 | 2.2 | 3.6 | 5.2 | 1.6 |
| 48.7 to 50.5 | 0.4 | 2.8 | 7.8 | 13.5 | 20.3 | 5.8 |
| 50.5 to 52.3 | 0.1 | 0.4 | 1.0 | 2.3 | 3.0 | 0.9 |
| 57.8 to 59.6 | 0.5 | 3.5 | 9.4 | 14.6 | 19.6 | 4.3 |
| 59.6 to 61.4 | 0.3 | 2.0 | 5.0 | 8.8 | 11.3 | 2.4 |
| 66.8 to 68.6 | 0.3 | 1.6 | 4.1 | 6.9 | 10.3 | 2.1 |
| 68.6 to 70.4 | 0.4 | 1.4 | 3.9 | 6.6 | 10.1 | 1.8 |

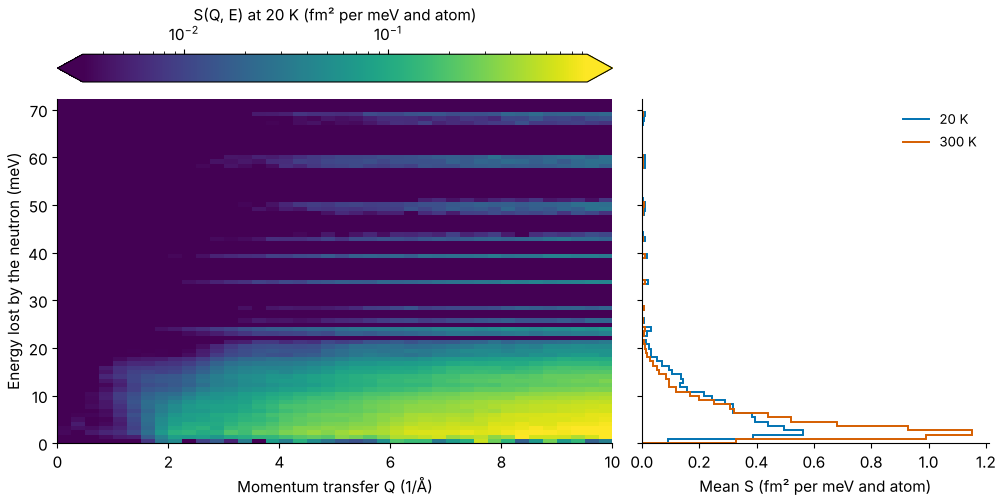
The coherent one-phonon scattering by a powder of ordering F1-1 at 20 K (left, on a logarithmic scale), and its mean over Q from 2 to 10 1/Å at two temperatures (right). The speckle comes from sampling 100 vectors in each shell of Q.

These are the peaks of the mean spectrum at 20 K. A peak is a bin, 0.90 meV wide, that stands over three combined standard errors above the dip between it and any higher one. The search starts after the first bin that lies wholly above 0.1 THz, and at most the ten highest are listed.

| Energy (meV) | THz | S (fm² per meV and atom) | Standard error of S over ten batches of directions |
| --- | --- | --- | --- |
| 2.3 | 0.55 | 0.5625 | ±0.0056 |
| 13.1 | 3.16 | 0.1428 | ±0.0009 |
| 23.9 | 5.78 | 0.0304 | ±0.0006 |
| 28.4 | 6.87 | 0.0093 | ±0.0002 |
| 33.8 | 8.18 | 0.0217 | ±0.0004 |
| 39.3 | 9.49 | 0.0197 | ±0.0004 |
| 42.9 | 10.36 | 0.0128 | ±0.0004 |
| 50.1 | 12.11 | 0.0116 | ±0.0005 |
| 60.0 | 14.51 | 0.0127 | ±0.0003 |
| 69.0 | 16.69 | 0.0110 | ±0.0003 |

## Ordering F1-40

The phonons are the learned potential's, from a supercell of 1344 atoms. In each of 40 shells of Q, 0.25 1/Å thick, 100 vectors were drawn at random. The table gives S(Q, E) in thousandths of fm² per meV and atom, averaged over ranges of Q in 1/Å. Empty rows are skipped. Below the optical modes the scattering comes from few of the vectors, and is the least sure. Warming fills the low modes, but its thermal factor also weakens every one-phonon line, so the warm spectrum can lie under the cold one at high energies.

| Energy (meV) | 20 K, Q 0 to 2 | 20 K, Q 2 to 4 | 20 K, Q 4 to 6 | 20 K, Q 6 to 8 | 20 K, Q 8 to 10 | 300 K, Q 2 to 10 |
| --- | --- | --- | --- | --- | --- | --- |
| 0.0 to 1.7 | 3.1 | 33.7 | 76.5 | 136.0 | 251.4 | 418.9 |
| 1.7 to 3.5 | 11.3 | 130.9 | 324.3 | 598.3 | 850.8 | 1087.2 |
| 3.5 to 5.2 | 14.0 | 121.8 | 291.7 | 547.3 | 802.6 | 720.1 |
| 5.2 to 6.9 | 11.9 | 105.1 | 264.8 | 469.0 | 692.6 | 499.3 |
| 6.9 to 8.6 | 11.2 | 89.6 | 230.2 | 410.7 | 595.3 | 359.4 |
| 8.6 to 10.4 | 9.2 | 67.1 | 171.3 | 304.0 | 445.3 | 232.8 |
| 10.4 to 12.1 | 7.4 | 47.5 | 121.9 | 215.5 | 313.9 | 145.1 |
| 12.1 to 13.8 | 6.7 | 42.5 | 105.8 | 183.2 | 273.1 | 115.7 |
| 13.8 to 15.5 | 4.9 | 28.3 | 73.0 | 128.2 | 183.8 | 72.3 |
| 15.5 to 17.3 | 4.1 | 21.8 | 55.8 | 98.9 | 142.2 | 52.2 |
| 17.3 to 19.0 | 1.9 | 10.8 | 26.2 | 46.8 | 67.2 | 22.9 |
| 19.0 to 20.7 | 1.7 | 9.2 | 22.8 | 41.4 | 58.0 | 19.2 |
| 20.7 to 22.4 | 0.8 | 4.2 | 10.6 | 17.7 | 25.9 | 8.5 |
| 22.4 to 24.2 | 0.1 | 0.8 | 2.1 | 3.4 | 5.2 | 1.7 |
| 24.2 to 25.9 | 0.1 | 0.6 | 1.6 | 3.1 | 4.5 | 1.4 |
| 27.6 to 29.3 | 0.9 | 6.4 | 16.7 | 29.3 | 41.7 | 12.5 |
| 29.3 to 31.1 | 0.2 | 1.3 | 2.9 | 5.1 | 7.1 | 2.3 |
| 31.1 to 32.8 | 0.7 | 4.1 | 10.5 | 17.3 | 25.8 | 7.9 |
| 32.8 to 34.5 | 0.4 | 2.4 | 6.3 | 10.9 | 15.2 | 4.8 |
| 41.4 to 43.1 | 0.2 | 1.2 | 3.2 | 6.1 | 7.2 | 2.4 |
| 43.1 to 44.9 | 0.6 | 4.3 | 10.2 | 17.9 | 25.8 | 7.7 |
| 53.5 to 55.2 | 0.1 | 1.0 | 2.8 | 4.7 | 6.1 | 1.8 |
| 55.2 to 56.9 | 0.8 | 5.8 | 16.2 | 27.8 | 36.1 | 10.6 |
| 56.9 to 58.7 | 0.2 | 1.2 | 2.8 | 5.2 | 6.1 | 1.9 |
| 63.8 to 65.6 | 0.0 | 0.1 | 0.2 | 0.1 | 0.4 | 0.1 |
| 65.6 to 67.3 | 0.8 | 3.1 | 8.7 | 14.2 | 23.9 | 5.8 |

These are the peaks of the mean spectrum at 20 K. A peak is a bin, 0.86 meV wide, that stands over three combined standard errors above the dip between it and any higher one. The search starts after the first bin that lies wholly above 0.1 THz, and at most the ten highest are listed.

| Energy (meV) | THz | S (fm² per meV and atom) | Standard error of S over ten batches of directions |
| --- | --- | --- | --- |
| 2.2 | 0.52 | 0.4830 | ±0.0086 |
| 18.5 | 4.49 | 0.0407 | ±0.0008 |
| 24.6 | 5.95 | 0.0049 | ±0.0002 |
| 28.9 | 6.99 | 0.0470 | ±0.0010 |
| 30.6 | 7.41 | 0.0076 | ±0.0001 |
| 32.4 | 7.82 | 0.0289 | ±0.0008 |
| 43.6 | 10.53 | 0.0291 | ±0.0005 |
| 55.6 | 13.46 | 0.0228 | ±0.0005 |
| 66.0 | 15.96 | 0.0249 | ±0.0006 |

## Limits

As a test, six supercells were drawn from the harmonic phonons' own distribution of displacements, with zero-point motion. This is the rms force that the harmonic constants miss in them, as a share of the whole, at the first of 100, 300 and 600 K where it passes 40%. The test's supercell is smaller than the phonons', and has harmonic constants of its own. A large share need not shift an element's mean frequency much.

| T (K) | All atoms of ordering F1-1 | O | K | Ca | Br | Pb |
| --- | --- | --- | --- | --- | --- | --- |
| 300 | 44% | 35% | 58% | 21% | 46% | 36% |

| T (K) | All atoms of ordering F1-40 | O | Pb | K | Br | Ca |
| --- | --- | --- | --- | --- | --- | --- |
| 300 | 38% | 27% | 33% | 43% | 42% | 59% |
| 600 | 65% | 36% | 69% | 63% | 69% | 45% |

The bars cover the sampling alone. Incoherent scattering, absorption, scattering by several phonons and the modes' widths are left out, as is which Q and E an instrument can reach. In ordering F1-1 44% of the rms force at 300 K isn't harmonic, so its values at that temperature and above are rough. In ordering F1-40 65% of the rms force at 600 K isn't harmonic, so its values at that temperature and above are rough. For Ca in ordering F1-40 59% of the rms force isn't harmonic at 300 K, so that element's motion is rough from there. No separate long-range electric term is added to the phonons, so the splitting of longitudinal from transverse optical modes is missing at Γ and rough near it.
